# The melt: density, structure, diffusion, conductivity and viscosity: Ag4B2OF8, polymorph S38

The nominal charges in Ag4B2OF8 are Ag +1, B +3, O -2 and F -1.

Classical molecular dynamics of the melt in a learned interatomic potential, with diffusion from mean squared displacements and viscosity from the Green–Kubo relation. A melt has no memory of a polymorph, so this holds for the composition. The box holds 240 atoms for 82 ps, so the melt cannot part into two liquids or lose a gas as a real one might, and diffusion in so small a box is somewhat too slow. The nuclei are classical, and the potential has no explicit electrons.

A box of 240 atoms was melted at 1040 K and drawn out into a cube. Copies were run at 1.05, 1.2 and 1.35 times 720 K, a working value that was set from the runs on polymorph S38 and is not a melting point. Each settled for 12 ps and was measured for 20 ps at zero pressure, and then ran for 50 ps at its mean volume with a weak thermostat. The time step was 2 fs.

A run is left out if it swelled to over 2.5 times the volume of the crystal at rest, as when something boils off, or if its volume drifted steadily by over 6% from the first three tenths of the measured stretch to the last three. So is any run hotter than one that swelled.

| T (K) | Volume over the crystal's | Drift (%) | Kept |
| --- | --- | --- | --- |
| 760 | 1.21 ± 0.01 | 1.2 | yes |
| 860 | 1.22 ± 0.02 | -2.7 | yes |
| 970 | 1.26 ± 0.01 | 1.0 | yes |

## Density and heat capacity

The enthalpy is measured from the crystal at rest, whose volume is 12.80 Å³ per atom. Errors are from five blocks, and are doubled, since a melt's blocks are correlated. The density is 1.66054 × 41.405/V, where 41.405 is the mean atomic mass.

| T set (K) | T found (K) | Enthalpy (meV/atom) | V (Å³/atom) | Density (g/cm³) |
| --- | --- | --- | --- | --- |
| 760 | 747 | 242.8 ± 5.7 | 15.55 ± 0.12 | 4.421 ± 0.033 |
| 860 | 845 | 271.4 ± 3.2 | 15.67 ± 0.25 | 4.387 ± 0.070 |
| 970 | 965 | 308.1 ± 3.2 | 16.08 ± 0.11 | 4.275 ± 0.029 |

A melt that is still settling, or boiling, shows a drift. These are successive tenths of each measured stretch, as the enthalpy and V.

| Tenth | 760 K | 860 K | 970 K |
| --- | --- | --- | --- |
| 1 | 257.5, 15.71 | 274.5, 15.71 | 308.5, 16.09 |
| 2 | 248.0, 15.43 | 273.4, 16.42 | 298.7, 15.95 |
| 3 | 242.2, 15.34 | 273.4, 15.90 | 301.6, 15.73 |
| 4 | 234.4, 15.38 | 263.4, 15.71 | 311.6, 16.18 |
| 5 | 243.3, 15.36 | 265.6, 15.28 | 310.2, 16.05 |
| 6 | 245.8, 15.64 | 273.1, 15.33 | 307.5, 16.36 |
| 7 | 244.5, 15.64 | 272.7, 15.64 | 314.0, 16.26 |
| 8 | 239.6, 15.77 | 280.2, 15.59 | 312.7, 16.20 |
| 9 | 225.4, 15.47 | 274.5, 15.56 | 315.4, 16.10 |
| 10 | 247.5, 15.79 | 263.5, 15.59 | 300.9, 15.93 |

A straight line's slope is Σ (T − T̄) y / Σ (T − T̄)², with the temperatures found, and its error is from the points' errors or their scatter, whichever is larger. With y = ln V the expansion is 3.73/23843 = 156 ± 47 × 10⁻⁶/K, and with y the enthalpy the heat capacity is 7144/23843 = 0.2997 meV/K per atom, or 3.48 ± 0.34 k.

## Structure

g(r) is the density of one element's atoms at a distance r from another's, over their mean density. It was gathered in steps of 0.05 Å, and is printed in steps of 0.1 Å from the first that isn't empty.

At 760 K:

| r (Å) | B–B | B–O | B–F | B–Ag | O–O | O–F | O–Ag | F–F | F–Ag | Ag–Ag |
| --- | --- | --- | --- | --- | --- | --- | --- | --- | --- | --- |
| 1.25 | 0 | 0.23 | 0.38 | 0 | 0 | 0 | 0 | 0 | 0 | 0 |
| 1.35 | 0 | 25.48 | 13.41 | 0 | 0 | 0 | 0 | 0 | 0 | 0 |
| 1.45 | 0 | 54.23 | 17.24 | 0 | 0 | 0 | 0 | 0 | 0 | 0 |
| 1.55 | 0 | 9.74 | 3.19 | 0 | 0 | 0 | 0 | 0 | 0 | 0 |
| 1.65 | 0 | 0.51 | 0.24 | 0 | 0 | 0 | 0 | 0 | 0 | 0 |
| 1.75 | 0 | 0.02 | 0.01 | 0 | 0 | 0 | 0 | 0 | 0 | 0 |
| 1.85 | 0 | 0 | 0 | 0 | 0 | 0 | 0 | 0 | 0 | 0 |
| 1.95 | 0 | 0 | 0 | 0 | 0 | 0 | 0.04 | 0 | 0.09 | 0 |
| 2.05 | 0 | 0 | 0 | 0 | 0 | 0.02 | 0.40 | 0.07 | 0.67 | 0 |
| 2.15 | 0 | 0 | 0 | 0 | 0 | 0.96 | 1.47 | 0.96 | 1.69 | 0 |
| 2.25 | 0.03 | 0 | 0 | 0 | 0 | 5.98 | 2.21 | 2.79 | 2.54 | 0 |
| 2.35 | 0.72 | 0 | 0 | 0 | 0 | 10.78 | 2.10 | 2.23 | 2.63 | 0 |
| 2.45 | 3.39 | 0 | 0.01 | 0 | 0 | 6.09 | 1.66 | 0.76 | 2.42 | 0.01 |
| 2.55 | 5.53 | 0 | 0.05 | 0.01 | 0 | 1.16 | 1.17 | 0.36 | 1.98 | 0.04 |
| 2.65 | 3.69 | 0 | 0.16 | 0.09 | 0 | 0.13 | 0.89 | 0.50 | 1.64 | 0.17 |
| 2.75 | 0.76 | 0 | 0.37 | 0.34 | 0 | 0.07 | 0.66 | 0.67 | 1.39 | 0.40 |
| 2.85 | 0.09 | 0 | 0.61 | 0.82 | 0 | 0.11 | 0.61 | 0.81 | 1.19 | 0.61 |
| 2.95 | 0 | 0 | 0.77 | 1.41 | 0 | 0.13 | 0.48 | 0.94 | 1.10 | 0.86 |
| 3.05 | 0 | 0 | 0.88 | 1.96 | 0 | 0.22 | 0.42 | 1.02 | 0.99 | 1.04 |
| 3.15 | 0 | 0 | 0.80 | 2.27 | 0 | 0.28 | 0.47 | 1.00 | 0.90 | 1.20 |
| 3.25 | 0 | 0 | 0.79 | 2.35 | 0.02 | 0.34 | 0.44 | 1.04 | 0.83 | 1.31 |
| 3.35 | 0 | 0.01 | 0.78 | 2.20 | 0.05 | 0.36 | 0.55 | 0.99 | 0.81 | 1.37 |
| 3.45 | 0 | 0.03 | 0.83 | 2.12 | 0.05 | 0.40 | 0.59 | 1.03 | 0.78 | 1.44 |
| 3.55 | 0 | 0.04 | 1.08 | 1.94 | 0.09 | 0.47 | 0.66 | 0.98 | 0.77 | 1.53 |
| 3.65 | 0.01 | 0.07 | 1.30 | 1.78 | 0.12 | 0.50 | 0.77 | 0.95 | 0.77 | 1.54 |
| 3.75 | 0.06 | 0.12 | 1.15 | 1.60 | 0.13 | 0.56 | 0.88 | 0.94 | 0.79 | 1.59 |
| 3.85 | 0.09 | 0.18 | 1.01 | 1.36 | 0.10 | 0.62 | 1.02 | 0.95 | 0.79 | 1.55 |
| 3.95 | 0.15 | 0.20 | 0.97 | 1.16 | 0.18 | 0.66 | 1.16 | 0.99 | 0.81 | 1.41 |
| 4.05 | 0.25 | 0.25 | 1.02 | 1.00 | 0.38 | 0.73 | 1.22 | 1.04 | 0.90 | 1.38 |
| 4.15 | 0.40 | 0.40 | 1.04 | 0.91 | 0.44 | 0.82 | 1.37 | 1.11 | 0.93 | 1.28 |
| 4.25 | 0.56 | 0.47 | 1.09 | 0.82 | 0.59 | 0.85 | 1.46 | 1.21 | 1.00 | 1.24 |
| 4.35 | 0.73 | 0.66 | 1.08 | 0.75 | 0.48 | 0.84 | 1.63 | 1.18 | 1.04 | 1.13 |
| 4.45 | 0.86 | 0.61 | 1.08 | 0.65 | 0.54 | 0.84 | 1.64 | 1.17 | 1.07 | 1.08 |
| 4.55 | 0.90 | 0.74 | 1.08 | 0.69 | 0.60 | 0.98 | 1.68 | 1.12 | 1.03 | 0.98 |
| 4.65 | 1.04 | 0.78 | 1.05 | 0.69 | 0.64 | 1.03 | 1.54 | 1.07 | 1.02 | 0.93 |
| 4.75 | 1.16 | 0.86 | 1.03 | 0.68 | 0.66 | 1.08 | 1.44 | 1.00 | 1.00 | 0.86 |
| 4.85 | 1.13 | 0.96 | 1.02 | 0.72 | 0.72 | 1.09 | 1.18 | 0.97 | 0.99 | 0.84 |
| 4.95 | 1.30 | 1.00 | 1.01 | 0.76 | 0.81 | 1.16 | 1.17 | 0.98 | 1.00 | 0.80 |
| 5.05 | 1.28 | 1.14 | 1.00 | 0.80 | 0.95 | 1.20 | 1.04 | 1.00 | 1.00 | 0.78 |
| 5.15 | 1.26 | 1.15 | 1.02 | 0.83 | 1.05 | 1.18 | 1.00 | 0.99 | 1.01 | 0.76 |
| 5.25 | 1.32 | 1.19 | 0.99 | 0.87 | 1.14 | 1.18 | 0.94 | 0.99 | 1.01 | 0.78 |
| 5.35 | 1.32 | 1.23 | 1.03 | 0.94 | 1.10 | 1.18 | 0.85 | 0.98 | 1.03 | 0.76 |
| 5.45 | 1.26 | 1.29 | 1.00 | 0.95 | 1.35 | 1.19 | 0.92 | 0.97 | 1.01 | 0.79 |
| 5.55 | 1.26 | 1.28 | 1.03 | 1.02 | 1.39 | 1.11 | 0.87 | 0.97 | 1.02 | 0.80 |
| 5.65 | 1.20 | 1.40 | 1.03 | 1.01 | 1.28 | 1.10 | 0.81 | 0.95 | 1.03 | 0.82 |
| 5.75 | 1.19 | 1.34 | 1.03 | 1.05 | 1.35 | 1.05 | 0.88 | 0.95 | 1.01 | 0.85 |
| 5.85 | 1.21 | 1.34 | 1.02 | 1.07 | 1.13 | 1.02 | 0.84 | 0.98 | 1.02 | 0.92 |
| 5.95 | 1.22 | 1.30 | 1.03 | 1.10 | 1.26 | 1.01 | 0.80 | 0.97 | 1.01 | 0.95 |

At 860 K:

| r (Å) | B–B | B–O | B–F | B–Ag | O–O | O–F | O–Ag | F–F | F–Ag | Ag–Ag |
| --- | --- | --- | --- | --- | --- | --- | --- | --- | --- | --- |
| 1.25 | 0 | 0.58 | 0.58 | 0 | 0 | 0 | 0 | 0 | 0 | 0 |
| 1.35 | 0 | 26.02 | 13.63 | 0 | 0 | 0 | 0 | 0 | 0 | 0 |
| 1.45 | 0 | 51.60 | 16.46 | 0 | 0 | 0 | 0 | 0 | 0 | 0 |
| 1.55 | 0 | 11.85 | 3.61 | 0 | 0 | 0 | 0 | 0 | 0 | 0 |
| 1.65 | 0 | 0.68 | 0.35 | 0 | 0 | 0 | 0 | 0 | 0 | 0 |
| 1.75 | 0 | 0.03 | 0.03 | 0 | 0 | 0 | 0 | 0 | 0 | 0 |
| 1.85 | 0 | 0 | 0 | 0 | 0 | 0 | 0 | 0 | 0 | 0 |
| 1.95 | 0 | 0 | 0 | 0 | 0 | 0 | 0.04 | 0 | 0.10 | 0 |
| 2.05 | 0 | 0 | 0 | 0 | 0 | 0.03 | 0.42 | 0.10 | 0.72 | 0 |
| 2.15 | 0 | 0 | 0 | 0 | 0 | 1.07 | 1.28 | 1.02 | 1.81 | 0 |
| 2.25 | 0.11 | 0 | 0 | 0 | 0 | 6.05 | 2.09 | 2.70 | 2.53 | 0 |
| 2.35 | 0.96 | 0 | 0.01 | 0 | 0 | 10.17 | 1.93 | 2.19 | 2.54 | 0 |
| 2.45 | 3.55 | 0 | 0.03 | 0.01 | 0 | 6.26 | 1.64 | 0.83 | 2.32 | 0.01 |
| 2.55 | 5.17 | 0 | 0.09 | 0.01 | 0 | 1.45 | 1.16 | 0.42 | 1.99 | 0.07 |
| 2.65 | 3.31 | 0 | 0.20 | 0.10 | 0 | 0.23 | 0.87 | 0.53 | 1.62 | 0.24 |
| 2.75 | 1.07 | 0 | 0.38 | 0.35 | 0 | 0.08 | 0.78 | 0.69 | 1.42 | 0.48 |
| 2.85 | 0.17 | 0 | 0.58 | 0.84 | 0 | 0.11 | 0.53 | 0.79 | 1.22 | 0.75 |
| 2.95 | 0.01 | 0 | 0.74 | 1.40 | 0.02 | 0.12 | 0.49 | 0.91 | 1.05 | 0.93 |
| 3.05 | 0 | 0 | 0.83 | 1.93 | 0 | 0.20 | 0.48 | 0.98 | 0.95 | 1.06 |
| 3.15 | 0 | 0 | 0.81 | 2.20 | 0 | 0.22 | 0.54 | 0.99 | 0.90 | 1.20 |
| 3.25 | 0 | 0 | 0.79 | 2.20 | 0 | 0.32 | 0.55 | 1.00 | 0.84 | 1.27 |
| 3.35 | 0 | 0.02 | 0.77 | 2.19 | 0.02 | 0.36 | 0.59 | 0.99 | 0.83 | 1.39 |
| 3.45 | 0.01 | 0.03 | 0.85 | 2.03 | 0.06 | 0.41 | 0.68 | 0.98 | 0.79 | 1.48 |
| 3.55 | 0.01 | 0.05 | 1.05 | 1.92 | 0.06 | 0.47 | 0.66 | 0.95 | 0.78 | 1.46 |
| 3.65 | 0.03 | 0.07 | 1.27 | 1.82 | 0.07 | 0.51 | 0.77 | 0.95 | 0.80 | 1.50 |
| 3.75 | 0.07 | 0.11 | 1.19 | 1.56 | 0.12 | 0.59 | 0.93 | 0.93 | 0.80 | 1.54 |
| 3.85 | 0.11 | 0.17 | 1.02 | 1.48 | 0.16 | 0.57 | 1.03 | 0.97 | 0.81 | 1.51 |
| 3.95 | 0.23 | 0.22 | 0.94 | 1.20 | 0.25 | 0.66 | 1.10 | 1.00 | 0.83 | 1.48 |
| 4.05 | 0.34 | 0.33 | 0.97 | 1.02 | 0.32 | 0.71 | 1.19 | 1.07 | 0.89 | 1.39 |
| 4.15 | 0.40 | 0.41 | 1.05 | 0.83 | 0.44 | 0.83 | 1.30 | 1.14 | 0.93 | 1.25 |
| 4.25 | 0.50 | 0.43 | 1.07 | 0.78 | 0.55 | 0.82 | 1.47 | 1.19 | 1.02 | 1.19 |
| 4.35 | 0.57 | 0.54 | 1.07 | 0.73 | 0.55 | 0.86 | 1.50 | 1.16 | 1.04 | 1.12 |
| 4.45 | 0.80 | 0.61 | 1.04 | 0.74 | 0.44 | 0.92 | 1.66 | 1.15 | 1.04 | 1.08 |
| 4.55 | 0.88 | 0.71 | 1.04 | 0.69 | 0.60 | 0.93 | 1.61 | 1.11 | 1.05 | 0.97 |
| 4.65 | 0.96 | 0.77 | 1.04 | 0.70 | 0.54 | 1.00 | 1.54 | 1.06 | 1.03 | 0.93 |
| 4.75 | 1.07 | 0.89 | 1.04 | 0.69 | 0.55 | 1.06 | 1.42 | 1.02 | 0.99 | 0.88 |
| 4.85 | 1.16 | 0.91 | 1.01 | 0.74 | 0.75 | 1.06 | 1.30 | 0.98 | 0.99 | 0.83 |
| 4.95 | 1.22 | 0.96 | 1.03 | 0.73 | 0.82 | 1.20 | 1.16 | 1.00 | 0.99 | 0.80 |
| 5.05 | 1.30 | 1.07 | 1.00 | 0.78 | 1.09 | 1.22 | 1.02 | 0.99 | 1.00 | 0.81 |
| 5.15 | 1.30 | 1.09 | 1.03 | 0.81 | 1.13 | 1.15 | 0.92 | 0.99 | 1.01 | 0.84 |
| 5.25 | 1.31 | 1.24 | 1.04 | 0.89 | 1.13 | 1.23 | 0.93 | 0.99 | 1.02 | 0.79 |
| 5.35 | 1.30 | 1.27 | 1.04 | 0.90 | 1.14 | 1.17 | 0.93 | 0.99 | 1.00 | 0.80 |
| 5.45 | 1.31 | 1.17 | 1.00 | 0.96 | 1.19 | 1.15 | 0.87 | 0.98 | 1.01 | 0.83 |
| 5.55 | 1.20 | 1.34 | 1.05 | 0.98 | 1.22 | 1.07 | 0.83 | 0.97 | 1.00 | 0.82 |
| 5.65 | 1.33 | 1.27 | 1.06 | 0.97 | 1.14 | 1.09 | 0.83 | 0.98 | 1.02 | 0.84 |
| 5.75 | 1.20 | 1.34 | 1.04 | 1.03 | 1.19 | 1.04 | 0.87 | 0.98 | 1.02 | 0.86 |
| 5.85 | 1.27 | 1.34 | 1.05 | 1.07 | 1.29 | 1.03 | 0.79 | 0.96 | 1.01 | 0.93 |
| 5.95 | 1.26 | 1.31 | 1.03 | 1.09 | 1.34 | 1.06 | 0.84 | 0.97 | 1.02 | 0.96 |

At 970 K:

| r (Å) | B–B | B–O | B–F | B–Ag | O–O | O–F | O–Ag | F–F | F–Ag | Ag–Ag |
| --- | --- | --- | --- | --- | --- | --- | --- | --- | --- | --- |
| 1.25 | 0 | 1.27 | 0.94 | 0 | 0 | 0 | 0 | 0 | 0 | 0 |
| 1.35 | 0 | 28.55 | 13.82 | 0 | 0 | 0 | 0 | 0 | 0 | 0 |
| 1.45 | 0 | 48.92 | 15.89 | 0 | 0 | 0 | 0 | 0 | 0 | 0 |
| 1.55 | 0 | 13.34 | 4.05 | 0 | 0 | 0 | 0 | 0 | 0 | 0 |
| 1.65 | 0 | 1.08 | 0.53 | 0 | 0 | 0 | 0 | 0 | 0 | 0 |
| 1.75 | 0 | 0.08 | 0.06 | 0 | 0 | 0 | 0 | 0 | 0 | 0 |
| 1.85 | 0 | 0 | 0.02 | 0 | 0 | 0 | 0.01 | 0 | 0.01 | 0 |
| 1.95 | 0 | 0 | 0 | 0 | 0 | 0 | 0.06 | 0.01 | 0.14 | 0 |
| 2.05 | 0 | 0 | 0 | 0 | 0 | 0.05 | 0.45 | 0.15 | 0.86 | 0 |
| 2.15 | 0.04 | 0 | 0 | 0 | 0 | 1.27 | 1.27 | 1.08 | 1.92 | 0 |
| 2.25 | 0.07 | 0 | 0 | 0 | 0 | 5.95 | 1.79 | 2.58 | 2.47 | 0 |
| 2.35 | 1.14 | 0 | 0.01 | 0 | 0 | 9.96 | 1.87 | 2.18 | 2.50 | 0 |
| 2.45 | 3.61 | 0 | 0.03 | 0 | 0 | 6.39 | 1.56 | 0.96 | 2.26 | 0.02 |
| 2.55 | 5.08 | 0 | 0.08 | 0.03 | 0 | 1.83 | 1.02 | 0.49 | 1.92 | 0.08 |
| 2.65 | 3.23 | 0 | 0.21 | 0.14 | 0 | 0.31 | 0.93 | 0.53 | 1.60 | 0.31 |
| 2.75 | 1.31 | 0 | 0.40 | 0.42 | 0 | 0.10 | 0.73 | 0.67 | 1.37 | 0.51 |
| 2.85 | 0.21 | 0 | 0.58 | 0.92 | 0.02 | 0.10 | 0.60 | 0.79 | 1.22 | 0.73 |
| 2.95 | 0.02 | 0 | 0.74 | 1.39 | 0 | 0.13 | 0.66 | 0.89 | 1.07 | 0.89 |
| 3.05 | 0 | 0 | 0.84 | 1.93 | 0.02 | 0.21 | 0.52 | 0.93 | 0.95 | 1.09 |
| 3.15 | 0 | 0 | 0.81 | 2.10 | 0.02 | 0.28 | 0.55 | 0.97 | 0.91 | 1.19 |
| 3.25 | 0 | 0 | 0.77 | 2.08 | 0.05 | 0.31 | 0.54 | 0.96 | 0.83 | 1.24 |
| 3.35 | 0.02 | 0.03 | 0.84 | 2.11 | 0.03 | 0.37 | 0.63 | 0.99 | 0.81 | 1.34 |
| 3.45 | 0 | 0.05 | 0.87 | 1.97 | 0.10 | 0.40 | 0.68 | 0.96 | 0.81 | 1.35 |
| 3.55 | 0.03 | 0.06 | 1.13 | 1.96 | 0.05 | 0.48 | 0.76 | 0.96 | 0.76 | 1.47 |
| 3.65 | 0.05 | 0.11 | 1.24 | 1.70 | 0.10 | 0.45 | 0.81 | 0.94 | 0.79 | 1.42 |
| 3.75 | 0.10 | 0.12 | 1.18 | 1.58 | 0.14 | 0.50 | 0.85 | 0.93 | 0.79 | 1.50 |
| 3.85 | 0.14 | 0.17 | 1.00 | 1.39 | 0.16 | 0.60 | 0.98 | 0.96 | 0.81 | 1.49 |
| 3.95 | 0.20 | 0.26 | 0.94 | 1.18 | 0.33 | 0.69 | 1.16 | 1.03 | 0.84 | 1.40 |
| 4.05 | 0.27 | 0.27 | 0.96 | 1.00 | 0.26 | 0.72 | 1.26 | 1.05 | 0.89 | 1.35 |
| 4.15 | 0.41 | 0.38 | 1.04 | 0.92 | 0.39 | 0.73 | 1.35 | 1.14 | 0.98 | 1.31 |
| 4.25 | 0.47 | 0.46 | 1.04 | 0.85 | 0.32 | 0.80 | 1.44 | 1.20 | 1.03 | 1.22 |
| 4.35 | 0.58 | 0.52 | 1.03 | 0.84 | 0.52 | 0.89 | 1.64 | 1.18 | 1.04 | 1.12 |
| 4.45 | 0.78 | 0.59 | 1.06 | 0.76 | 0.43 | 0.89 | 1.66 | 1.16 | 1.07 | 1.04 |
| 4.55 | 0.89 | 0.63 | 1.05 | 0.70 | 0.52 | 0.99 | 1.59 | 1.13 | 1.03 | 0.99 |
| 4.65 | 0.98 | 0.68 | 1.02 | 0.76 | 0.63 | 1.04 | 1.48 | 1.08 | 1.01 | 0.95 |
| 4.75 | 1.10 | 0.83 | 1.02 | 0.71 | 0.65 | 1.02 | 1.38 | 1.02 | 1.01 | 0.90 |
| 4.85 | 1.10 | 0.84 | 1.02 | 0.75 | 0.68 | 1.13 | 1.24 | 0.98 | 1.01 | 0.88 |
| 4.95 | 1.21 | 0.90 | 0.99 | 0.75 | 0.70 | 1.11 | 1.11 | 0.97 | 1.00 | 0.81 |
| 5.05 | 1.25 | 0.97 | 1.01 | 0.83 | 0.81 | 1.14 | 1.04 | 0.97 | 1.01 | 0.83 |
| 5.15 | 1.24 | 1.14 | 1.03 | 0.84 | 0.95 | 1.18 | 0.98 | 1.00 | 0.98 | 0.79 |
| 5.25 | 1.18 | 1.04 | 1.00 | 0.90 | 1.02 | 1.14 | 0.92 | 0.98 | 1.01 | 0.77 |
| 5.35 | 1.25 | 1.23 | 1.02 | 0.95 | 0.97 | 1.15 | 0.89 | 0.98 | 1.02 | 0.80 |
| 5.45 | 1.28 | 1.23 | 1.02 | 0.97 | 1.24 | 1.13 | 0.87 | 0.97 | 1.01 | 0.82 |
| 5.55 | 1.19 | 1.33 | 1.02 | 1.03 | 1.22 | 1.12 | 0.82 | 0.96 | 1.02 | 0.85 |
| 5.65 | 1.19 | 1.29 | 1.01 | 1.02 | 1.22 | 1.10 | 0.85 | 0.96 | 1.01 | 0.89 |
| 5.75 | 1.18 | 1.31 | 1.02 | 1.04 | 1.18 | 1.08 | 0.82 | 0.96 | 1.02 | 0.88 |
| 5.85 | 1.14 | 1.39 | 1.03 | 1.08 | 1.33 | 1.04 | 0.88 | 0.96 | 1.00 | 0.90 |
| 5.95 | 1.13 | 1.37 | 1.03 | 1.12 | 1.42 | 1.03 | 0.87 | 0.97 | 1.01 | 0.96 |

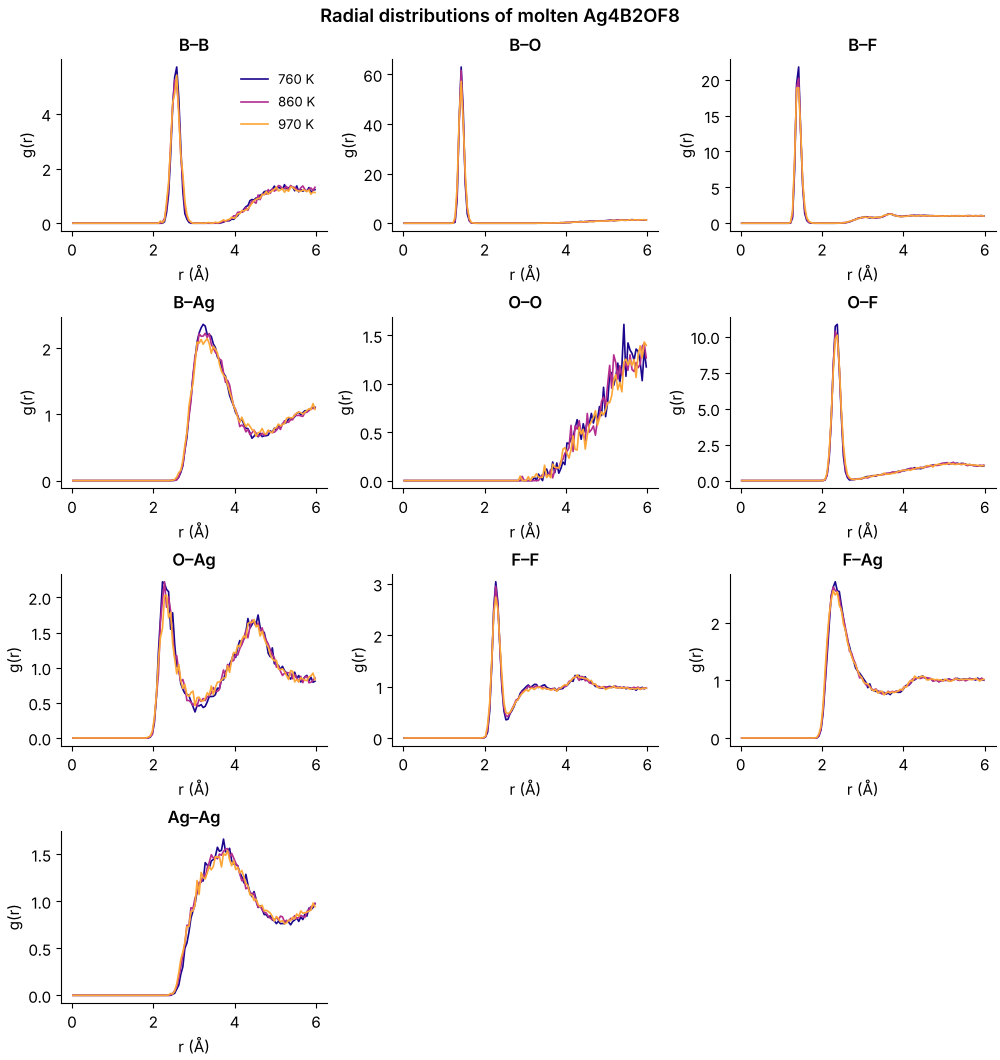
The radial distribution of each pair of elements in molten Ag4B2OF8, at 760, 860 and 970 K.

The number of neighbours is the integral of 4πr²ρ g(r) out to the minimum after the first peak, on the finer steps. A peak under 0.8 doesn't count, and a pair is left out unless g(r), smoothed, then falls to under 1 and under 0.6 of the peak within the range gathered.

| T (K) | Pair | Peak (Å) | Height | Minimum (Å) | Of the second round the first | Of the first round the second |
| --- | --- | --- | --- | --- | --- | --- |
| 760 | B–B | 2.58 | 5.7 | 3.05 | 1.00 | 1.00 |
| 860 | B–B | 2.53 | 5.2 | 3.10 | 1.00 | 1.00 |
| 970 | B–B | 2.58 | 5.4 | 3.10 | 1.00 | 1.00 |
| 760 | B–O | 1.43 | 63.0 | 1.90 | 1.00 | 2.00 |
| 860 | B–O | 1.43 | 61.6 | 1.95 | 1.00 | 2.00 |
| 970 | B–O | 1.43 | 57.2 | 1.95 | 1.00 | 2.00 |
| 760 | B–F | 1.43 | 21.8 | 2.00 | 3.00 | 0.75 |
| 860 | B–F | 1.43 | 20.2 | 1.90 | 2.99 | 0.75 |
| 970 | B–F | 1.43 | 18.9 | 2.15 | 2.98 | 0.75 |
| 760 | B–Ag | 3.23 | 2.4 | 4.50 | 6.91 | 3.45 |
| 860 | B–Ag | 3.28 | 2.2 | 4.65 | 7.27 | 3.64 |
| 970 | B–Ag | 3.33 | 2.1 | 4.55 | 6.79 | 3.40 |
| 760 | O–F | 2.38 | 10.8 | 2.80 | 6.03 | 0.75 |
| 860 | O–F | 2.33 | 10.4 | 2.85 | 6.05 | 0.76 |
| 970 | O–F | 2.38 | 10.1 | 2.85 | 6.03 | 0.75 |
| 760 | O–Ag | 2.23 | 2.2 | 3.05 | 1.53 | 0.38 |
| 860 | O–Ag | 2.27 | 2.2 | 3.00 | 1.43 | 0.36 |
| 970 | O–Ag | 2.33 | 2.0 | 3.15 | 1.54 | 0.38 |
| 760 | F–F | 2.27 | 3.0 | 2.60 | 1.64 | 1.64 |
| 860 | F–F | 2.27 | 3.0 | 2.60 | 1.65 | 1.65 |
| 970 | F–F | 2.27 | 2.7 | 2.60 | 1.65 | 1.65 |
| 760 | F–Ag | 2.33 | 2.7 | 3.65 | 3.60 | 7.21 |
| 860 | F–Ag | 2.27 | 2.6 | 3.55 | 3.35 | 6.70 |
| 970 | F–Ag | 2.27 | 2.6 | 3.55 | 3.25 | 6.51 |
| 760 | Ag–Ag | 3.73 | 1.7 | 5.15 | 9.28 | 9.28 |
| 860 | Ag–Ag | 3.83 | 1.6 | 5.30 | 9.97 | 9.97 |
| 970 | Ag–Ag | 3.83 | 1.5 | 5.25 | 9.42 | 9.42 |

## Diffusion

The mean squared displacement of B, in Å²:

| Time (ps) | 760 K | 860 K | 970 K |
| --- | --- | --- | --- |
| 0.1 | 0.14 | 0.15 | 0.18 |
| 0.2 | 0.32 | 0.36 | 0.43 |
| 0.3 | 0.47 | 0.54 | 0.66 |
| 0.4 | 0.60 | 0.69 | 0.86 |
| 0.7 | 0.92 | 1.04 | 1.34 |
| 1.2 | 1.32 | 1.50 | 1.99 |
| 1.9 | 1.75 | 2.03 | 2.82 |
| 3.1 | 2.47 | 2.84 | 4.19 |
| 5.0 | 3.60 | 4.05 | 6.28 |
| 7.5 | 4.98 | 5.51 | 8.73 |
| 10.0 | 6.28 | 6.71 | 10.97 |
| 12.5 | 7.39 | 8.06 | 12.69 |
| 15.0 | 8.65 | 9.17 | 14.80 |
| 17.5 | 9.88 | 10.36 | 16.39 |
| 20.0 | 10.90 | 11.17 | 17.39 |

The mean squared displacement of O, in Å²:

| Time (ps) | 760 K | 860 K | 970 K |
| --- | --- | --- | --- |
| 0.1 | 0.21 | 0.24 | 0.28 |
| 0.2 | 0.44 | 0.52 | 0.62 |
| 0.3 | 0.61 | 0.71 | 0.86 |
| 0.4 | 0.74 | 0.86 | 1.08 |
| 0.7 | 1.07 | 1.21 | 1.58 |
| 1.2 | 1.47 | 1.70 | 2.21 |
| 1.9 | 1.84 | 2.22 | 2.92 |
| 3.1 | 2.42 | 2.86 | 4.06 |
| 5.0 | 3.31 | 3.77 | 5.71 |
| 7.5 | 4.41 | 4.92 | 7.67 |
| 10.0 | 5.38 | 5.90 | 9.74 |
| 12.5 | 6.10 | 7.13 | 11.28 |
| 15.0 | 7.29 | 7.80 | 13.02 |
| 17.5 | 8.42 | 8.69 | 14.61 |
| 20.0 | 9.48 | 9.54 | 14.96 |

The mean squared displacement of F, in Å²:

| Time (ps) | 760 K | 860 K | 970 K |
| --- | --- | --- | --- |
| 0.1 | 0.32 | 0.36 | 0.43 |
| 0.2 | 0.70 | 0.79 | 0.95 |
| 0.3 | 1.02 | 1.16 | 1.40 |
| 0.4 | 1.28 | 1.46 | 1.80 |
| 0.7 | 1.94 | 2.19 | 2.78 |
| 1.2 | 2.77 | 3.13 | 4.07 |
| 1.9 | 3.65 | 4.21 | 5.58 |
| 3.1 | 4.99 | 5.77 | 7.79 |
| 5.0 | 6.75 | 7.88 | 10.83 |
| 7.5 | 8.72 | 10.22 | 14.29 |
| 10.0 | 10.45 | 12.00 | 17.42 |
| 12.5 | 11.95 | 13.99 | 20.03 |
| 15.0 | 13.52 | 15.85 | 23.01 |
| 17.5 | 15.08 | 17.70 | 25.49 |
| 20.0 | 16.35 | 19.18 | 27.52 |

The mean squared displacement of Ag, in Å²:

| Time (ps) | 760 K | 860 K | 970 K |
| --- | --- | --- | --- |
| 0.1 | 0.14 | 0.16 | 0.19 |
| 0.2 | 0.43 | 0.48 | 0.58 |
| 0.3 | 0.73 | 0.81 | 1.01 |
| 0.4 | 0.99 | 1.10 | 1.40 |
| 0.7 | 1.59 | 1.80 | 2.39 |
| 1.2 | 2.35 | 2.71 | 3.77 |
| 1.9 | 3.27 | 3.83 | 5.54 |
| 3.1 | 4.76 | 5.63 | 8.60 |
| 5.0 | 7.14 | 8.35 | 13.46 |
| 7.5 | 10.33 | 11.86 | 19.68 |
| 10.0 | 13.52 | 15.35 | 25.68 |
| 12.5 | 16.45 | 19.02 | 31.82 |
| 15.0 | 19.67 | 22.58 | 37.46 |
| 17.5 | 22.83 | 25.97 | 43.23 |
| 20.0 | 25.30 | 28.96 | 47.71 |

D is a sixth of the slope between a tenth and four tenths of the run, with an error from resampling the atoms. The table has it in 10⁻⁵ cm²/s, which is a tenth of an Å²/ps.

| Element | 760 K | 860 K | 970 K |
| --- | --- | --- | --- |
| B | 0.81 ± 0.09 | 0.80 ± 0.09 | 1.25 ± 0.13 |
| O | 0.68 ± 0.12 | 0.64 ± 0.12 | 1.07 ± 0.19 |
| F | 1.06 ± 0.07 | 1.25 ± 0.09 | 1.86 ± 0.14 |
| Ag | 2.04 ± 0.14 | 2.32 ± 0.17 | 3.85 ± 0.30 |

## Ionic conductivity

If the ions moved independently with their nominal charges, σ would be Σ N q² D / (V kT), which is 16.02 S/cm when q is in e, D in Å²/ps, V in Å³ and kT in eV. At 760 K that is 16.02 × (32 × 3² × 0.0811 + 16 × 2² × 0.0678 + 128 × 1² × 0.1062 + 64 × 1² × 0.2039)/(3733 × 0.0655) = 3.56 S/cm. Ions that are bound in a complex move together and carry less. So the second value uses the growth of the squared total dipole, Σ q r, between 1 and 3 ps, in the place of 6 t Σ N q² D. Its error is from five blocks.

| T (K) | Independent (S/cm) | Dipole's growth over 6 t V (e²/Å ps) | Together (S/cm) |
| --- | --- | --- | --- |
| 760 | 3.56 ± 0.20 | 4.97e-3 ± 1.05e-3 | 1.22 ± 0.26 |
| 860 | 3.33 ± 0.18 | 9.00e-3 ± 1.53e-3 | 1.95 ± 0.33 |
| 970 | 4.53 ± 0.24 | 7.01e-3 ± 2.48e-3 | 1.34 ± 0.48 |

## Viscosity

The viscosity is V/kT times the integral of a shear stress's correlation with itself. Five independent shear stresses were followed, each in two halves of the run, and the error is the standard error of those ten. The table has the integral in mPa s against its upper limit.

| Limit (ps) | 760 K | 860 K | 970 K |
| --- | --- | --- | --- |
| 0.2 | 1.01 ± 0.07 | 1.00 ± 0.07 | 0.92 ± 0.06 |
| 0.4 | 1.39 ± 0.14 | 1.43 ± 0.13 | 1.22 ± 0.08 |
| 0.6 | 1.65 ± 0.19 | 1.81 ± 0.19 | 1.42 ± 0.11 |
| 0.8 | 1.81 ± 0.23 | 2.10 ± 0.28 | 1.55 ± 0.15 |
| 1.0 | 1.97 ± 0.25 | 2.39 ± 0.33 | 1.65 ± 0.19 |
| 1.2 | 1.99 ± 0.29 | 2.66 ± 0.38 | 1.71 ± 0.24 |
| 1.4 | 2.09 ± 0.32 | 2.88 ± 0.45 | 1.78 ± 0.29 |
| 1.6 | 2.17 ± 0.36 | 3.09 ± 0.50 | 1.77 ± 0.32 |
| 1.8 | 2.33 ± 0.42 | 3.17 ± 0.56 | 1.76 ± 0.35 |
| 2.0 | 2.47 ± 0.49 | 3.31 ± 0.61 | 1.85 ± 0.40 |
| 2.2 | 2.64 ± 0.55 | 3.41 ± 0.63 | 1.92 ± 0.45 |
| 2.4 | 2.76 ± 0.62 | 3.55 ± 0.67 | 1.92 ± 0.48 |
| 2.6 | 2.82 ± 0.68 | 3.58 ± 0.71 | 1.93 ± 0.51 |
| 2.8 | 2.88 ± 0.73 | 3.66 ± 0.76 | 2.01 ± 0.53 |
| 3.0 | 2.94 ± 0.75 | 3.76 ± 0.79 | 2.09 ± 0.55 |
| 3.2 | 3.03 ± 0.76 | 3.79 ± 0.81 | 2.12 ± 0.58 |
| 3.4 | 3.13 ± 0.80 | 3.83 ± 0.82 | 2.20 ± 0.63 |
| 3.6 | 3.25 ± 0.83 | 3.87 ± 0.85 | 2.20 ± 0.66 |
| 3.8 | 3.37 ± 0.87 | 3.85 ± 0.86 | 2.16 ± 0.68 |
| 4.0 | 3.40 ± 0.89 | 3.78 ± 0.91 | 2.14 ± 0.71 |

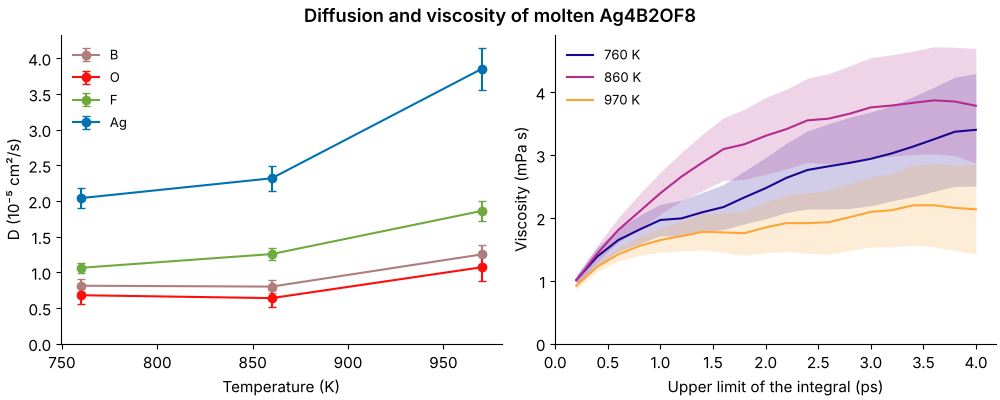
Each element's diffusion coefficient in molten Ag4B2OF8 against temperature (left), and the Green–Kubo integral of its shear stress with its standard error (right). Its noise grows with the limit, so a viscosity is read from the first stretch that rises by under 15%, if there is one, and leaves out any later drift.

Noise grows with the limit, so the value taken is the mean over the first stretch, from 0.6, 1, 1.4 or 2 ps to twice that, in which the integral rises by under 15%. Half that stretch's change is added to its error in quadrature. Failing such a stretch the last is used, and gives only a lower limit if the rise is larger than the error. At 760 K it is over 2.97 ± 0.86 mPa s, from 2 to 4 ps. At 860 K it is 3.67 ± 0.80 mPa s, from 2 to 4 ps. At 970 K it is 1.75 ± 0.31 mPa s, from 1 to 2 ps.
